# The orderings of Zr2Ti2Mn3Fe2Sn3F44 on framework F1

The nominal charges in Zr2Ti2Mn3Fe2Sn3F44 are Zr +4, Ti +4, Mn +4, Fe +2, Sn +4 and F -1. This lists ways in which its elements can be arranged on one framework, each relaxed, atoms and cell together. These energies come from a learned interatomic potential, not from DFT, and are for static structures at zero pressure.

Framework F1 was taken from state S3. In its cell of 56 atoms, Ti, Mn, Fe, Zr and Sn share sites, which gives 1663200 arrangements. With the shared sites taken as alike it has space group P1, and 1 symmetry operations map the cell on itself. 2808 distinct ones were relaxed. A lattice cluster expansion proposed most of them, by importance sampling, but every energy is the potential's own. In 7 the atoms left the framework as they relaxed.

The mean cell, in Å and degrees: a 7.731, b 8.772, c 11.986, α 78.3, β 82.5, γ 63.8
Its other atoms, in fractional coordinates:
F 0.689 0.325 0.910
F 0.299 0.624 0.864
F 0.078 0.219 0.560
F 0.821 0.151 0.699
F 0.898 0.765 0.250
F 0.945 0.386 0.730
F 0.879 0.193 0.402
F 0.066 0.550 0.088
F 0.824 0.636 0.566
F 0.566 0.174 0.557
F 0.171 0.805 0.090
F 0.449 0.842 0.934
F 0.059 0.088 0.875
F 0.278 0.004 0.423
F 0.562 0.656 0.714
F 0.089 0.880 0.344
F 0.685 0.898 0.718
F 0.401 0.879 0.233
F 0.824 0.070 0.096
F 0.678 0.021 0.360
F 0.619 0.740 0.404
F 0.901 0.339 0.065
F 0.195 0.361 0.905
F 0.813 0.605 0.876
F 0.945 0.467 0.374
F 0.310 0.145 0.717
F 0.683 0.637 0.141
F 0.445 0.402 0.701
F 0.646 0.304 0.230
F 0.497 0.539 0.054
F 0.566 0.446 0.440
F 0.347 0.280 0.384
F 0.635 0.914 0.073
F 0.931 0.841 0.925
F 0.562 0.115 0.875
F 0.880 0.884 0.522
F 0.072 0.642 0.704
F 0.142 0.253 0.231
F 0.183 0.912 0.698
F 0.377 0.607 0.276
F 0.245 0.079 0.060
F 0.337 0.702 0.549
F 0.134 0.599 0.446
F 0.429 0.276 0.087
The shared sites:
1 0.666 0.310 0.061
2 0.167 0.316 0.058
3 0.060 0.146 0.728
4 0.563 0.147 0.725
5 0.314 0.651 0.715
6 0.111 0.239 0.393
7 0.611 0.246 0.393
8 0.889 0.763 0.413
9 0.360 0.746 0.376
10 0.903 0.810 0.081
11 0.815 0.648 0.724
12 0.435 0.794 0.087

Each line gives the elements on the shared sites in that order, the space group before relaxing if it isn't P1, the number of arrangements that symmetry makes the same as this one, the relaxed volume in Å³/atom, and the energy in meV per atom above the lowest state of Zr2Ti2Mn3Fe2Sn3F44 that the search found. These are the 100 lowest of the 2808, in no order.

Mn Mn Ti Mn Ti Fe Fe Zr Sn Sn Sn Zr, ×1, 12.51, +4.3
Mn Mn Ti Mn Ti Fe Fe Zr Zr Sn Sn Sn, ×1, 12.52, +4.7
Fe Mn Ti Mn Mn Fe Sn Zr Sn Sn Ti Zr, ×1, 12.60, +4.1
Mn Ti Fe Mn Mn Sn Fe Zr Zr Sn Ti Sn, ×1, 12.60, +4.7
Mn Ti Ti Mn Mn Fe Fe Zr Sn Sn Sn Zr, ×1, 12.59, +3.2
Mn Mn Fe Ti Ti Sn Fe Zr Sn Sn Mn Zr, ×1, 12.60, +2.3
Mn Sn Ti Mn Ti Fe Fe Zr Sn Sn Mn Zr, ×1, 12.61, +1.6
Mn Sn Ti Mn Ti Fe Fe Zr Zr Sn Mn Sn, ×1, 12.66, +0.5
Mn Ti Ti Mn Mn Fe Fe Zr Zr Sn Sn Sn, ×1, 12.50, +4.0
Mn Mn Fe Ti Ti Sn Fe Zr Zr Sn Mn Sn, ×1, 12.63, +4.6
Sn Ti Ti Mn Mn Fe Sn Zr Zr Mn Fe Sn, ×1, 12.63, +4.2
Sn Ti Mn Ti Mn Fe Fe Zr Sn Sn Mn Zr, ×1, 12.61, +4.0
Sn Ti Mn Ti Mn Fe Fe Zr Zr Sn Mn Sn, ×1, 12.65, +2.5
Mn Mn Ti Mn Ti Sn Fe Sn Zr Sn Fe Zr, ×1, 12.57, +4.1
Sn Mn Mn Ti Ti Fe Fe Zr Sn Sn Mn Zr, ×1, 12.60, +4.8
Sn Ti Mn Mn Mn Fe Fe Zr Sn Sn Ti Zr, ×1, 12.61, +3.4
Mn Ti Ti Mn Mn Fe Fe Sn Zr Sn Sn Zr, ×1, 12.58, +4.7
Sn Mn Fe Ti Ti Fe Sn Zr Zr Mn Mn Sn, ×1, 12.66, +4.8
Fe Ti Mn Mn Mn Fe Sn Zr Sn Sn Ti Zr, ×1, 12.61, +4.0
Mn Mn Ti Fe Ti Sn Fe Zr Sn Sn Mn Zr, ×1, 12.60, +3.6
Ti Fe Mn Mn Mn Sn Fe Zr Sn Sn Ti Zr, ×1, 12.60, +3.0
Ti Mn Mn Mn Fe Sn Fe Zr Sn Sn Ti Zr, ×1, 12.62, +4.2
Sn Mn Ti Mn Mn Fe Fe Zr Sn Sn Ti Zr, ×1, 12.62, +1.4
Mn Mn Ti Mn Ti Sn Fe Zr Zr Sn Fe Sn, ×1, 12.58, +3.7
Ti Mn Sn Mn Mn Fe Fe Zr Zr Sn Ti Sn, ×1, 12.68, +3.6
Mn Ti Ti Mn Sn Fe Fe Zr Sn Sn Mn Zr, ×1, 12.61, +4.8
Mn Ti Ti Mn Sn Fe Fe Zr Zr Sn Mn Sn, ×1, 12.67, +3.7
Ti Mn Sn Mn Mn Fe Fe Zr Sn Sn Ti Zr, ×1, 12.62, +4.3
Mn Mn Ti Mn Fe Sn Fe Zr Sn Sn Ti Zr, ×1, 12.57, +1.7
Mn Mn Ti Fe Mn Fe Sn Zr Sn Sn Ti Zr, ×1, 12.70, +3.9
Mn Mn Ti Mn Fe Sn Fe Zr Zr Sn Ti Sn, ×1, 12.60, +4.0
Sn Ti Mn Mn Sn Fe Fe Zr Zr Ti Mn Sn, ×1, 12.77, +4.7
Ti Ti Mn Sn Mn Fe Fe Zr Zr Sn Mn Sn, ×1, 12.67, +3.5
Ti Ti Mn Mn Sn Fe Fe Zr Sn Sn Mn Zr, ×1, 12.59, +3.7
Ti Ti Mn Mn Sn Fe Fe Zr Zr Sn Mn Sn, ×1, 12.64, +2.8
Ti Ti Mn Sn Mn Fe Fe Zr Sn Sn Mn Zr, ×1, 12.61, +4.8
Mn Fe Ti Mn Mn Sn Fe Zr Zr Sn Ti Sn, ×1, 12.61, +3.2
Ti Mn Ti Mn Mn Fe Fe Zr Zr Sn Sn Sn, ×1, 12.51, +3.9
Ti Mn Ti Mn Mn Fe Fe Zr Sn Sn Sn Zr, ×1, 12.50, +4.1
Ti Ti Mn Mn Mn Fe Fe Sn Zr Sn Sn Zr, ×1, 12.57, +3.6
Ti Sn Ti Mn Mn Fe Fe Zr Zr Sn Mn Sn, ×1, 12.63, +2.2
Ti Sn Ti Mn Mn Fe Fe Zr Sn Sn Mn Zr, ×1, 12.57, +4.6
Mn Ti Sn Mn Mn Fe Fe Zr Sn Sn Ti Zr, ×1, 12.62, +4.3
Mn Ti Sn Mn Mn Fe Fe Zr Zr Sn Ti Sn, ×1, 12.67, +3.3
Mn Ti Mn Fe Mn Fe Sn Zr Sn Sn Ti Zr, ×1, 12.71, +4.6
Mn Mn Sn Mn Ti Fe Fe Zr Zr Sn Ti Sn, ×1, 12.56, +4.5
Ti Mn Ti Mn Fe Fe Sn Zr Sn Sn Mn Zr, ×1, 12.61, +4.5
Sn Sn Ti Mn Fe Fe Sn Zr Zr Ti Mn Mn, ×1, 12.58, +3.5
Ti Ti Mn Mn Mn Fe Fe Zr Sn Sn Sn Zr, ×1, 12.57, +2.2
Ti Sn Mn Mn Ti Fe Fe Zr Sn Sn Mn Zr, ×1, 12.63, +3.9
Ti Ti Mn Mn Mn Fe Fe Zr Zr Sn Sn Sn, ×1, 12.61, +1.1
Sn Ti Mn Mn Mn Fe Fe Zr Zr Ti Sn Sn, ×1, 12.74, +3.5
Sn Ti Mn Mn Mn Fe Fe Zr Zr Sn Sn Ti, ×1, 12.61, +3.4
Ti Mn Mn Ti Mn Fe Fe Sn Zr Sn Sn Zr, ×1, 12.54, +4.9
Mn Mn Ti Mn Ti Fe Sn Zr Sn Sn Fe Zr, ×1, 12.59, +3.4
Mn Sn Ti Mn Sn Fe Fe Zr Zr Ti Mn Sn, ×1, 12.71, +4.6
Mn Mn Ti Fe Ti Fe Sn Zr Sn Sn Mn Zr, ×1, 12.67, +4.4
Mn Ti Ti Mn Fe Sn Fe Zr Sn Sn Mn Zr, ×1, 12.59, +3.2
Ti Sn Mn Ti Mn Fe Fe Zr Sn Sn Mn Zr, ×1, 12.61, +4.5
Ti Sn Mn Mn Mn Fe Fe Zr Sn Sn Ti Zr, ×1, 12.61, +3.8
Ti Mn Mn Ti Mn Fe Fe Zr Zr Sn Sn Sn, ×1, 12.54, +4.2
Ti Mn Mn Ti Mn Fe Fe Zr Sn Sn Sn Zr, ×1, 12.53, +4.2
Ti Sn Mn Mn Mn Fe Fe Zr Zr Sn Ti Sn, ×1, 12.65, +2.3
Mn Ti Mn Mn Ti Fe Sn Zr Sn Sn Fe Zr, ×1, 12.65, +4.4
Mn Ti Sn Mn Ti Fe Fe Zr Sn Sn Mn Zr, ×1, 12.60, +4.9
Mn Ti Sn Mn Ti Fe Fe Zr Zr Sn Mn Sn, ×1, 12.65, +4.3
Mn Sn Ti Mn Mn Fe Fe Zr Zr Ti Sn Sn, ×1, 12.74, +3.7
Mn Sn Ti Mn Mn Fe Fe Zr Zr Sn Sn Ti, ×1, 12.62, +4.6
Mn Mn Mn Ti Fe Sn Fe Zr Sn Sn Ti Zr, ×1, 12.61, +4.1
Mn Ti Mn Ti Sn Fe Fe Zr Sn Sn Mn Zr, ×1, 12.62, +4.7
Ti Mn Ti Fe Mn Fe Sn Zr Sn Sn Mn Zr, ×1, 12.70, +4.7
Sn Ti Mn Mn Ti Fe Fe Zr Zr Sn Mn Sn, ×1, 12.65, +2.7
Sn Ti Mn Mn Ti Fe Fe Zr Sn Sn Mn Zr, ×1, 12.61, +3.7
Mn Mn Mn Ti Ti Sn Fe Zr Sn Sn Fe Zr, ×1, 12.59, +3.8
Ti Sn Mn Mn Mn Fe Fe Zr Zr Ti Sn Sn, ×1, 12.68, +4.3
Mn Sn Sn Mn Mn Fe Fe Zr Zr Ti Ti Sn, ×1, 12.76, +4.3
Mn Sn Ti Ti Mn Fe Fe Zr Zr Sn Mn Sn, ×1, 12.65, +1.7
Ti Mn Ti Mn Mn Fe Sn Zr Sn Sn Fe Zr, ×1, 12.64, +4.8
Mn Sn Ti Mn Mn Fe Fe Zr Sn Sn Ti Zr, ×1, 12.62, +1.4
Mn Mn Ti Ti Mn Fe Fe Zr Zr Sn Sn Sn, ×1, 12.50, +4.0
Mn Mn Ti Ti Mn Fe Fe Zr Sn Sn Sn Zr, ×1, 12.49, +3.9
Sn Mn Ti Fe Mn Fe Sn Zr Zr Mn Ti Sn, ×1, 12.64, +3.2
Mn Ti Mn Ti Mn Fe Fe Sn Zr Sn Sn Zr, ×1, 12.54, +4.6
Mn Sn Ti Mn Mn Fe Fe Zr Zr Sn Ti Sn, ×1, 12.66, 0.0
Fe Mn Ti Mn Ti Fe Sn Zr Sn Sn Mn Zr, ×1, 12.57, +4.4
Mn Ti Mn Mn Fe Fe Sn Zr Sn Sn Ti Zr, ×1, 12.64, +4.5
Ti Ti Sn Mn Mn Fe Fe Zr Zr Sn Mn Sn, ×1, 12.62, +2.7
Ti Ti Sn Mn Mn Fe Fe Zr Sn Sn Mn Zr, ×1, 12.58, +3.5
Sn Mn Ti Mn Ti Fe Fe Zr Sn Sn Mn Zr, ×1, 12.56, +4.5
Sn Ti Sn Mn Mn Fe Fe Zr Zr Ti Mn Sn, ×1, 12.73, +4.8
Sn Mn Ti Mn Ti Fe Fe Zr Zr Sn Mn Sn, ×1, 12.64, +1.1
Sn Ti Ti Mn Mn Fe Fe Zr Sn Sn Mn Zr, ×1, 12.58, +4.2
Sn Ti Ti Mn Mn Fe Fe Zr Zr Sn Mn Sn, ×1, 12.62, +2.7
Ti Mn Sn Mn Ti Fe Fe Zr Zr Sn Mn Sn, ×1, 12.67, +4.4
Ti Mn Sn Mn Ti Fe Fe Zr Sn Sn Mn Zr, ×1, 12.59, +4.9
Mn Mn Ti Mn Fe Fe Sn Zr Sn Sn Ti Zr, ×1, 12.61, +3.4
Mn Ti Mn Ti Mn Fe Fe Zr Sn Sn Sn Zr, ×1, 12.52, +4.0
Mn Mn Ti Ti Mn Fe Fe Sn Zr Sn Sn Zr, ×1, 12.49, +4.6
Mn Sn Ti Mn Mn Fe Fe Sn Zr Sn Ti Zr, ×1, 12.61, +3.2
Mn Ti Mn Ti Mn Fe Fe Zr Zr Sn Sn Sn, ×1, 12.52, +4.3

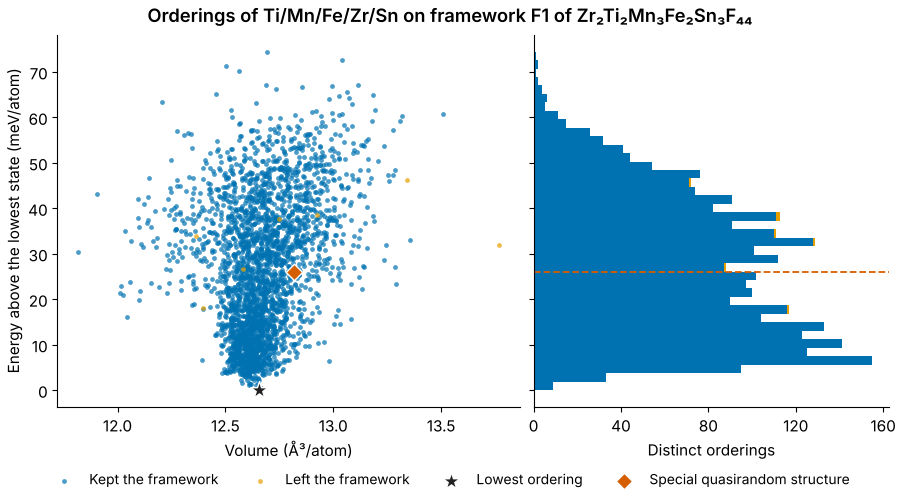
A sample of 2,808 orderings of Ti/Mn/Fe/Zr/Sn in the 56-atom cell of framework F1, weighted towards low energies, lies from 0.0 to +74.5 meV/atom once relaxed. The special quasirandom structure lies at +26.0. In 7 the atoms left the framework.
